# Isotope shifts of the vibrations: Zn4Cu5Si2, polymorph F2

Zn4Cu5Si2 is treated as an alloy, with no charges.

The state of this polymorph that was run is F2-1.

The modes are from r²SCAN+rVV10, in our DFT code. The log of the vibrations tells of the occupations.

Changing an isotope changes the masses and leaves the force constants alone, so the shifts show which atoms each line belongs to. The dynamical matrix was built again from the force constants that were calculated for the vibrations at Γ, with each of the elements below in turn given another mass, and modes were paired by the overlap of their eigenvectors. A star marks a pair whose squared overlap is under 0.7, where the new mass mixes neighbouring modes and the shift means little. The masses are physical constants.

| Element | Usual mass (amu) | Substituted mass (amu) |
| --- | --- | --- |
| Si | 28.085 | 29.974 |
| Cu | 63.546 | 64.928 |
| Zn | 65.380 | 67.925 |

| cm⁻¹ | Symmetry | Si's share (%), and shift with ³⁰Si (cm⁻¹) | Cu's share (%), and shift with ⁶⁵Cu (cm⁻¹) | Zn's share (%), and shift with ⁶⁸Zn (cm⁻¹) |
| --- | --- | --- | --- | --- |
| 36.5 | B | 4, -0.05 | 45, -0.18 | 51, -0.35 |
| 45.0 | A | 6, -0.09 | 43, -0.21 | 51, -0.44 |
| 48.9 | B | 5, -0.08 | 41, -0.22 | 54, -0.50 |
| 53.5 | B | 4, -0.07 | 62, -0.36 | 33, -0.35 |
| 53.7 | A | 3, -0.06 | 58, -0.33 | 39, -0.40 |
| 56.1 | B | 5, -0.09 | 55, -0.33 | 41, -0.44 |
| 58.8 | A | 3, -0.05 | 48, -0.31 | 49, -0.55 |
| 66.8 | A | 2, -0.05 | 52, -0.38 | 46, -0.59 |
| 73.0 | A | 2, -0.04 | 51, -0.40 | 47, -0.67 |
| 73.8 | B | 4, -0.09 | 48, -0.38 | 48, -0.69 |
| 77.6 | A | 3, -0.07 | 53, -0.44 | 45, -0.67 |
| 81.4 | B | 2, -0.06 | 40, -0.35 | 58, -0.91 |
| 81.9 | A | 4, -0.11 | 37, -0.33 | 58, -0.92 |
| 82.7 | B | 2, -0.04 | 41, -0.37 | 57, -0.92 |
| 84.0 | B | 2, -0.05 | 47, -0.43 | 51, -0.83 |
| 87.1 | A | 3, -0.08 | 40, -0.37 | 58, -0.97 |
| 89.8 | B | 3, -0.08 | 41, -0.41 | 56, -0.98 |
| 92.6 | A | 2, -0.05 | 50, -0.50 | 49, -0.87 |
| 94.3 | B | 7, -0.22 | 49, -0.50 | 44, -0.79 |
| 95.6 | A | 7, -0.23 | 49, -0.50 | 44, -0.83 |
| 96.4 | B | 4, -0.13 | 52, -0.54 | 44, -0.80 |
| 98.7 | B | 2, -0.07 | 37, -0.40 | 61, -1.17 |
| 98.8 | A | 1, -0.02 | 40, -0.44 | 59, -1.13 |
| 99.6 | A | 3, -0.11 | 41, -0.44 | 56, -1.09 |
| 101.1 | A | 3, -0.09 | 54, -0.58 | 44, -0.85 |
| 102.9 | B | 2, -0.08 | 61, -0.68 | 36, -0.72 |
| 105.9 | B | 3, -0.12 | 60, -0.68 | 37, -0.76 |
| 106.3 | A | 1, -0.05 | 60, -0.69 | 39, -0.81 |
| 109.6 | A | 4, -0.16 | 52, -0.63 | 43, -0.95 |
| 110.5 | B | 4, -0.16 | 67, -0.80 | 29, -0.67 |
| 111.0 | B | 3, -0.13 | 57, -0.67 | 40, -0.80 |
| 112.5 | A | 4, -0.16 | 51, -0.62 | 44, -0.98 |
| 114.2 | A | 7, -0.28 | 58, -0.71 | 34, -0.72 |
| 117.0 | B | 2, -0.06 | 43, -0.55 | 56, -1.27 |
| 119.9 | B | 4, -0.17 | 48, -0.62 | 47, -1.08 |
| 120.7 | A | 4, -0.16 | 68, -0.88 | 28, -0.67 |
| 124.2 | A | 1, -0.06 | 37, -0.49 | 61, -1.42 |
| 124.2 | B | 4, -0.15 | 67, -0.90 | 30, -0.73 |
| 125.5 | A | 4, -0.18 | 52, -0.71 | 44, -1.06 |
| 125.9 | B | 4, -0.19 | 81, -1.10 | 14, -0.35 |
| 129.3 | A | 3, -0.13 | 67, -0.95 | 30, -0.80 |
| 131.9 | B | 5, -0.23 | 77, -1.12 | 18, -0.55 |
| 132.2 | A | 3, -0.15 | 57, -0.80 | 40, -0.98 |
| 132.8 | B | 3, -0.15 | 77, -1.08 | 20, -0.48 |
| 133.0 | B | 4, -0.16 | 84, -1.20 | 12, -0.35 |
| 134.8 | B | 7, -0.34 | 65, -0.94 | 28, -0.72 |
| 137.1 | B | 6, -0.29 | 75, -1.10 | 18, -0.50 |
| 137.4 | A | 3, -0.16 | 76, -1.11 | 21, -0.53 |
| 139.2 | B | 2, -0.12 | 58, -0.91 | 39, -1.37* |
| 140.1 | B | 3, -0.15 | 26, -0.38 | 70, -1.58* |
| 140.9 | A | 3, -0.17 | 66, -1.02 | 30, -0.87 |
| 144.3 | B | 2, -0.14 | 49, -1.11* | 49, -2.04* |
| 144.5 | B | 3, -0.14 | 48, -0.38* | 49, -0.58* |
| 144.7 | A | 3, -0.16 | 63, -0.97 | 34, -0.91 |
| 147.8 | B | 4, -0.21 | 69, -1.07 | 27, -0.71 |
| 149.2 | A | 5, -0.26 | 76, -1.23 | 19, -0.55 |
| 149.4 | B | 5, -0.25 | 66, -1.03 | 29, -0.72 |
| 150.4 | A | 5, -0.28 | 73, -1.18 | 22, -0.67 |
| 151.3 | B | 3, -0.17 | 82, -1.32 | 15, -0.42 |
| 152.2 | A | 7, -0.36 | 66, -1.10 | 27, -0.86 |
| 153.5 | A | 2, -0.08 | 48, -0.83 | 50, -1.44 |
| 155.0 | A | 3, -0.17 | 74, -1.17 | 23, -0.60 |
| 156.1 | B | 6, -0.33 | 63, -1.06 | 30, -0.90 |
| 157.3 | B | 2, -0.13 | 55, -0.95 | 42, -1.28 |
| 158.2 | A | 2, -0.11 | 80, -1.35 | 18, -0.55 |
| 160.0 | A | 3, -0.19 | 71, -1.45 | 26, -1.21* |
| 160.3 | A | 3, -0.13 | 72, -1.02 | 25, -0.34* |
| 161.8 | B | 2, -0.10 | 90, -1.55 | 8, -0.24 |
| 165.6 | A | 6, -0.33 | 57, -1.04 | 37, -0.90* |
| 166.0 | A | 1, -0.07 | 43, -0.74 | 55, -1.98* |
| 166.0 | B | 1, -0.09 | 61, -1.11 | 37, -1.22 |
| 166.5 | A | 3, -0.18 | 56, -0.98 | 40, -1.26 |
| 169.9 | B | 5, -0.27 | 66, -1.20 | 29, -0.94 |
| 171.8 | A | 4, -0.21 | 27, -0.52 | 69, -2.23 |
| 173.3 | A | 2, -0.15 | 48, -0.86 | 49, -1.54 |
| 173.3 | B | 4, -0.25 | 58, -1.07 | 38, -1.23 |
| 174.8 | A | 3, -0.14 | 57, -1.05 | 40, -1.29 |
| 178.8 | B | 4, -0.27 | 50, -0.98 | 45, -1.60 |
| 180.6 | B | 9, -0.55 | 30, -0.57 | 61, -2.06 |
| 181.7 | B | 4, -0.25 | 48, -0.92 | 48, -1.57 |
| 183.4 | A | 5, -0.34 | 42, -0.81 | 52, -1.78 |
| 183.9 | B | 7, -0.46 | 42, -0.82 | 51, -1.77 |
| 187.5 | B | 8, -0.50 | 58, -1.15 | 34, -1.23 |
| 189.0 | A | 6, -0.43 | 29, -0.59 | 64, -2.27 |
| 190.1 | A | 8, -0.49 | 33, -0.65 | 59, -2.10 |
| 190.5 | B | 6, -0.39 | 36, -0.71 | 59, -2.02 |
| 195.3 | A | 11, -0.76 | 30, -0.61 | 59, -2.17 |
| 197.4 | B | 9, -0.60 | 38, -0.78 | 54, -1.96 |
| 198.3 | A | 7, -0.44 | 37, -0.78 | 56, -2.09 |
| 200.2 | B | 8, -0.55 | 35, -0.75 | 57, -2.12 |
| 201.5 | A | 6, -0.40 | 30, -0.64 | 64, -2.41 |
| 204.7 | A | 4, -0.26 | 36, -0.79 | 60, -2.30 |
| 206.6 | B | 7, -0.49 | 39, -0.86 | 54, -2.09 |
| 209.8 | A | 10, -0.73 | 33, -0.74 | 56, -2.22 |
| 211.1 | B | 3, -0.21 | 42, -0.94 | 55, -2.19 |
| 214.1 | A | 2, -0.16 | 40, -0.91 | 58, -2.33 |
| 215.1 | B | 4, -0.31 | 48, -1.09 | 48, -1.96 |
| 216.1 | B | 5, -0.32 | 46, -1.06 | 49, -1.98 |
| 220.0 | B | 1, -0.11 | 48, -1.13 | 50, -2.07 |
| 221.0 | A | 5, -0.43 | 36, -0.84 | 59, -2.44 |
| 224.0 | B | 4, -0.32 | 47, -1.11 | 49, -2.07 |
| 226.1 | A | 4, -0.32 | 41, -0.98 | 55, -2.35 |
| 227.4 | A | 4, -0.33 | 39, -0.94 | 57, -2.42 |
| 227.7 | B | 4, -0.36 | 49, -1.19 | 46, -1.95 |
| 233.1 | B | 4, -0.30 | 47, -1.16 | 49, -2.17 |
| 269.0 | B | 79, -6.74 | 16, -0.47 | 5, -0.24 |
| 275.7 | A | 77, -6.79 | 18, -0.54 | 4, -0.21 |
| 281.9 | B | 78, -6.99 | 19, -0.58 | 2, -0.13 |
| 283.3 | B | 74, -6.63 | 20, -0.60 | 5, -0.27 |
| 288.1 | A | 76, -6.90 | 17, -0.53 | 7, -0.38 |
| 291.5 | B | 73, -6.75 | 21, -0.65 | 6, -0.30 |
| 292.0 | B | 78, -7.26 | 15, -0.46 | 7, -0.36 |
| 294.4 | A | 83, -7.79 | 13, -0.42 | 4, -0.19 |
| 295.7 | A | 80, -7.52 | 16, -0.49 | 4, -0.23 |
| 298.9 | A | 81, -7.66 | 15, -0.49 | 4, -0.21 |
| 302.5 | B | 75, -7.19 | 20, -0.63 | 5, -0.30 |
| 308.1 | A | 79, -7.74 | 16, -0.52 | 5, -0.27 |
| 308.7 | B | 87, -8.53 | 9, -0.31 | 4, -0.22 |
| 315.8 | A | 83, -8.35 | 12, -0.39 | 5, -0.30 |
| 316.0 | B | 85, -8.60 | 13, -0.42 | 2, -0.12 |
| 319.3 | B | 81, -8.23 | 15, -0.50 | 4, -0.25 |
| 323.7 | B | 80, -8.24 | 13, -0.45 | 7, -0.41 |
| 324.5 | A | 86, -8.89 | 10, -0.34 | 4, -0.24 |
| 328.6 | A | 84, -8.84 | 10, -0.33 | 6, -0.37 |
| 332.4 | B | 82, -8.60 | 12, -0.43 | 6, -0.39 |
| 333.6 | A | 86, -9.17 | 9, -0.31 | 5, -0.29 |
| 336.9 | A | 85, -9.09 | 10, -0.34 | 5, -0.34 |
| 338.6 | B | 82, -8.85 | 10, -0.37 | 7, -0.45 |
| 351.4 | A | 85, -9.48 | 7, -0.26 | 8, -0.53 |

For a small change of mass, or a mode that the element dominates, and unless the mode mixes with a near one of its own symmetry, a shift is close to ω[√(1 − s(1 − m/m′)) − 1], where m and m′ are the two masses and s is the element's share of the kinetic energy. That is exact for a diatomic molecule, and for any mode to first order in the change of mass. For the mode at 351 cm⁻¹ (A) with ³⁰Si that is 351.4 × [√(1 − 0.849 × 0.0630) − 1] = -9.53 cm⁻¹, against -9.48 from the whole matrix. The shifts are harmonic, and leave out the change of volume and the disorder of a mixture of isotopes.

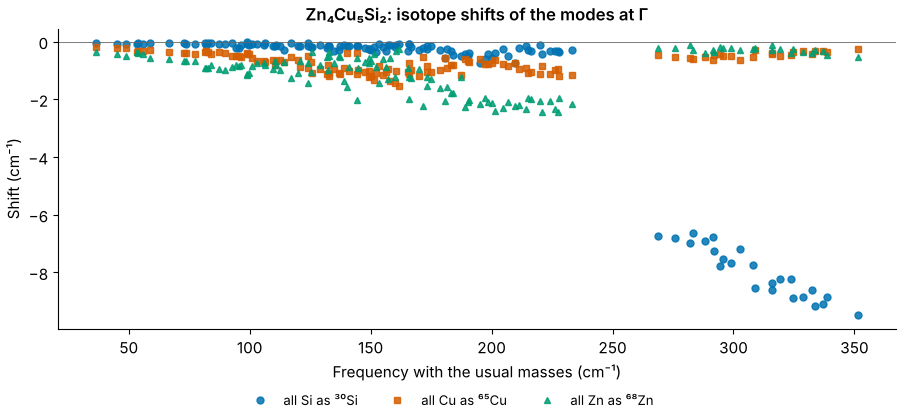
How far each real mode at Γ of polymorph F2 of Zn4Cu5Si2 moves when all atoms of one element are given another isotope's mass.
